# Inelastic neutron scattering: Zr2Si3Se9O, polymorph S1

The nominal charges in Zr2Si3Se9O are Zr +4, Si +4, Se -2 and O -2.

The phonons here are calculated in the learned interatomic potential that was used for the structure search.

A neutron that creates a phonon loses that phonon's energy, so the scattering at each momentum transfer Q maps the spectrum. For one mode of angular frequency ω and eigenvector e, the strength is |Σ b·exp(−Q·U·Q/2)·(Q·e)/√m|²·(n + 1)·ħ/(2ω). Σ runs over the primitive cell's N atoms, b is the natural element's coherent scattering length in pymatgen's table, U the atom's mean square displacement, m its mass and n the mode's occupation. The dynamical matrix is taken at Q with the atoms' positions in its phases, so e already holds the phase factor through which the atoms interfere. S(Q, E) is the sum of the strengths in an energy bin, averaged over the directions of Q, and divided by N and by the bin's width. Modes under 0.1 THz are left out.

## Polymorph S1

The phonons are the learned potential's, from a supercell of 1260 atoms. In each of 40 shells of Q, 0.25 1/Å thick, 100 vectors were drawn at random. The table gives S(Q, E) in thousandths of fm² per meV and atom, averaged over ranges of Q in 1/Å. Empty rows are skipped. Below the optical modes the scattering comes from few of the vectors, and is the least sure. Warming fills the low modes, but its thermal factor also weakens every one-phonon line, so the warm spectrum can lie under the cold one at high energies.

| Energy (meV) | 20 K, Q 0 to 2 | 20 K, Q 2 to 4 | 20 K, Q 4 to 6 | 20 K, Q 6 to 8 | 20 K, Q 8 to 10 | 300 K, Q 2 to 10 |
| --- | --- | --- | --- | --- | --- | --- |
| 0.0 to 2.6 | 4.3 | 40.3 | 75.2 | 152.8 | 239.1 | 689.0 |
| 2.6 to 5.2 | 3.5 | 48.4 | 106.9 | 201.3 | 282.7 | 539.9 |
| 5.2 to 7.7 | 4.7 | 44.9 | 113.0 | 206.6 | 315.6 | 349.1 |
| 7.7 to 10.3 | 4.4 | 45.1 | 115.6 | 206.5 | 323.0 | 289.1 |
| 10.3 to 12.9 | 3.2 | 46.1 | 107.9 | 200.2 | 311.3 | 244.3 |
| 12.9 to 15.5 | 3.3 | 36.4 | 91.2 | 158.4 | 255.5 | 173.2 |
| 15.5 to 18.1 | 3.2 | 29.0 | 75.2 | 132.1 | 215.4 | 131.2 |
| 18.1 to 20.6 | 3.3 | 24.7 | 66.2 | 119.6 | 189.9 | 106.1 |
| 20.6 to 23.2 | 3.0 | 20.8 | 56.3 | 106.7 | 164.8 | 85.7 |
| 23.2 to 25.8 | 1.2 | 7.1 | 18.5 | 34.7 | 55.2 | 26.1 |
| 25.8 to 28.4 | 3.5 | 16.6 | 43.3 | 81.6 | 121.6 | 56.5 |
| 28.4 to 31.0 | 1.9 | 10.0 | 27.1 | 48.8 | 75.2 | 30.7 |
| 31.0 to 33.6 | 1.9 | 7.6 | 20.4 | 38.6 | 56.0 | 23.5 |
| 36.1 to 38.7 | 1.8 | 8.5 | 26.7 | 43.5 | 65.6 | 23.0 |
| 38.7 to 41.3 | 0.1 | 0.9 | 2.7 | 4.0 | 6.1 | 2.3 |
| 43.9 to 46.5 | 0.1 | 0.4 | 1.0 | 2.3 | 2.7 | 1.1 |
| 46.5 to 49.0 | 0.3 | 1.5 | 4.4 | 7.3 | 10.7 | 4.3 |
| 49.0 to 51.6 | 0.6 | 2.8 | 9.3 | 15.8 | 24.1 | 8.0 |
| 51.6 to 54.2 | 0.6 | 2.8 | 8.8 | 16.3 | 22.9 | 8.4 |
| 54.2 to 56.8 | 0.4 | 1.6 | 5.2 | 9.9 | 14.0 | 5.1 |
| 56.8 to 59.4 | 0.3 | 1.9 | 5.4 | 10.5 | 14.7 | 5.3 |
| 59.4 to 61.9 | 0.1 | 0.8 | 2.2 | 4.1 | 5.4 | 2.0 |
| 61.9 to 64.5 | 0.1 | 0.6 | 1.6 | 3.0 | 3.6 | 1.4 |
| 64.5 to 67.1 | 0.0 | 0.1 | 0.3 | 0.5 | 0.8 | 0.3 |
| 82.6 to 85.2 | 0.3 | 1.4 | 3.2 | 6.3 | 9.1 | 2.7 |
| 85.2 to 87.8 | 0.0 | 0.3 | 0.6 | 1.3 | 1.4 | 0.5 |
| 126.5 to 129.0 | 0.1 | 0.4 | 0.6 | 1.5 | 2.1 | 0.6 |
| 129.0 to 131.6 | 0.2 | 1.2 | 2.3 | 4.9 | 6.4 | 1.8 |
| 131.6 to 134.2 | 0.1 | 0.7 | 1.3 | 2.6 | 3.5 | 1.0 |
| 134.2 to 136.8 | 0.0 | 0.4 | 0.7 | 1.6 | 1.5 | 0.5 |

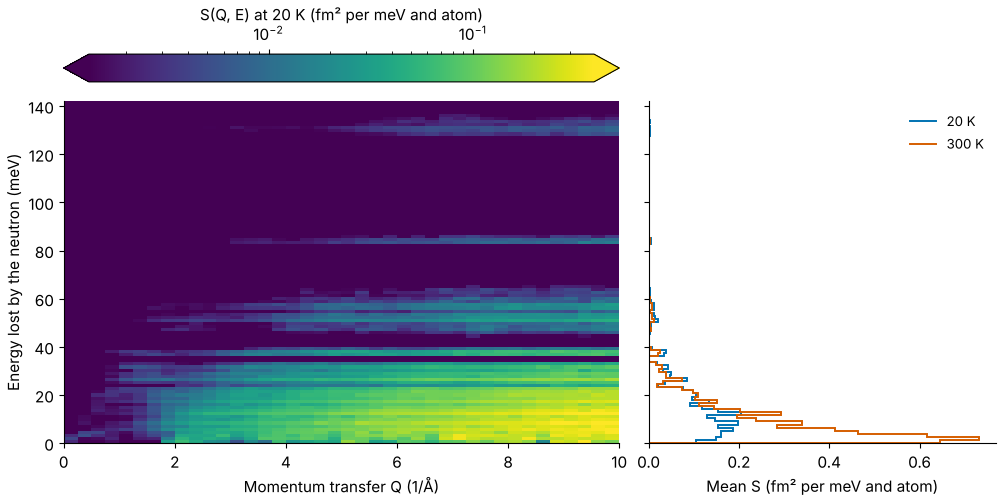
The coherent one-phonon scattering by a powder of S1 at 20 K (left, on a logarithmic scale), and its mean over Q from 2 to 10 1/Å at two temperatures (right). The speckle comes from sampling 100 vectors in each shell of Q.

These are the peaks of the mean spectrum at 20 K. A peak is a bin, 1.29 meV wide, that stands over three combined standard errors above the dip between it and any higher one. The search starts after the first bin that lies wholly above 0.1 THz, and at most the ten highest are listed.

| Energy (meV) | THz | S (fm² per meV and atom) | Standard error of S over ten batches of directions |
| --- | --- | --- | --- |
| 5.8 | 1.40 | 0.1869 | ±0.0046 |
| 8.4 | 2.03 | 0.1984 | ±0.0021 |
| 12.3 | 2.96 | 0.2039 | ±0.0022 |
| 17.4 | 4.21 | 0.1336 | ±0.0011 |
| 20.0 | 4.84 | 0.1040 | ±0.0014 |
| 26.5 | 6.40 | 0.0848 | ±0.0007 |
| 29.0 | 7.02 | 0.0495 | ±0.0005 |
| 31.6 | 7.64 | 0.0420 | ±0.0009 |
| 38.1 | 9.21 | 0.0374 | ±0.0004 |
| 51.0 | 12.33 | 0.0204 | ±0.0003 |

## Limits

The bars cover the sampling alone. Incoherent scattering, absorption, scattering by several phonons and the modes' widths are left out, as is which Q and E an instrument can reach. No separate long-range electric term is added to the phonons, so the splitting of longitudinal from transverse optical modes is missing at Γ and rough near it.
